# Bound pairs of defects: Mn3VSb3O13, polymorph F3

The nominal charges in Mn3VSb3O13 are Mn +2, V +5, Sb +5 and O -2.

Defects of opposite charge attract, and two antisites that undo each other can sit side by side. So the cheapest neutral exchanges or pairs of vacancies were put in one cell and relaxed, the first on its chosen site and the second on the nearest site of its kind. A vacancy near its own interstitial wasn't tried. Such a pair may heal, but where it doesn't it can be much cheaper than the two apart. Such a cell is neutral, but its dipole still meets its images. That is taken away as for two point charges, of the size that the two have when apart, in the static permittivity, and half of it joins the error bar, taken at their nominal charges if those are larger.

The supercell of 120 atoms, the settings of VASP's r²SCAN+rVV10+U, the formation energy and the crystal's chemical potentials are those of the native point defects. There the perfect cell's energy was −1461.9369 eV, and the band edges gave E_v = 5.216 eV and a gap of 1.16 eV.

## The Sb-on-V antisite with the V-on-Sb antisite

The two sites are 2.94 Å apart in the perfect crystal. VASP printed this energy after each step of the relaxation, in eV, and then these last iterations.

```
   1 F= -.14601104E+04 E0= -.14601104E+04  d E =-.190869E-35  mag=     0.0001
   1 F= -.14602909E+04 E0= -.14602909E+04  d E =-.146029E+04  mag=     0.0010
   2 F= -.14610398E+04 E0= -.14610398E+04  d E =-.146104E+04  mag=    -0.0006
   3 F= -.14611261E+04 E0= -.14611261E+04  d E =-.146113E+04  mag=     0.0013
   4 F= -.14612403E+04 E0= -.14612403E+04  d E =-.146124E+04  mag=     0.0004
   5 F= -.14612455E+04 E0= -.14612455E+04  d E =-.146125E+04  mag=    -0.0002
   6 F= -.14612644E+04 E0= -.14612644E+04  d E =-.146126E+04  mag=    -0.0007
   7 F= -.14612649E+04 E0= -.14612649E+04  d E =-.146126E+04  mag=     0.0008
   8 F= -.14612698E+04 E0= -.14612698E+04  d E =-.146127E+04  mag=    -0.0003
   9 F= -.14612697E+04 E0= -.14612697E+04  d E =-.146127E+04  mag=     0.0011
  10 F= -.14612709E+04 E0= -.14612709E+04  d E =-.146127E+04  mag=     0.0015
  11 F= -.14612708E+04 E0= -.14612708E+04  d E =-.146127E+04  mag=    -0.0001
  12 F= -.14612716E+04 E0= -.14612716E+04  d E =-.146127E+04  mag=    -0.0006
  13 F= -.14612707E+04 E0= -.14612707E+04  d E =-.146127E+04  mag=    -0.0004
  14 F= -.14612721E+04 E0= -.14612721E+04  d E =-.146127E+04  mag=    -0.0002
  15 F= -.14612714E+04 E0= -.14612714E+04  d E =-.146127E+04  mag=     0.0003
   1 F= -.14612725E+04 E0= -.14612725E+04  d E =-.482285E-64  mag=     0.0000

       N       E                     dE             d eps       ncg     rms          rms(c)
...
DAV:   3    -0.146128755295E+04    0.16629E-01   -0.14133E-02  2040   0.418E-01    0.677E-01
DAV:   4    -0.146127350115E+04    0.14052E-01   -0.48444E-02  2432   0.701E-01    0.303E-01
DAV:   5    -0.146127391459E+04   -0.41344E-03   -0.17231E-02  1856   0.270E-01    0.294E-01
DAV:   6    -0.146127293508E+04    0.97952E-03   -0.41691E-03  2144   0.150E-01    0.139E-01
DAV:   7    -0.146127259937E+04    0.33571E-03   -0.11864E-03  1552   0.897E-02    0.827E-02
DAV:   8    -0.146127248785E+04    0.11152E-03   -0.37203E-04   968   0.610E-02
   1 F= -.14612725E+04 E0= -.14612725E+04  d E =-.482285E-64  mag=     0.0000

  free  energy   TOTEN  =     -1461.27248785 eV
  energy  without entropy=    -1461.27248785  energy(sigma->0) =    -1461.27248785
```

With the other k-point the same atoms gave this.

```
   1 F= -.14612731E+04 E0= -.14612731E+04  d E =-.168092E-23  mag=    -0.0001
```

Among the native defects, the two relaxed states gave these values.

| State | E_defect − E_perfect (eV) | Far atoms' constant (V) | E_corr (eV) | E_f against the pure elements, at E_F = 0 (eV) |
|---|---|---|---|---|
| Sb-on-V antisite at +1 | −15.769 | −0.115 | 0.230 | 3.71 |
| V-on-Sb antisite at −1 | 16.480 | 0.103 | 0.219 | −2.55 |

The pair's cell lies −1461.2725 − (−1461.9369) = 0.664 eV from the perfect one, and its largest force ended at 0.025 eV/Å. The relaxation and the second sampling of k took 37 min of wall time on 16 CPU cores. Far apart the two are cheapest at charges +1 and −1, where they cost (−15.769) + (0.230) + (16.480) + (0.219) = 1.161 eV, counting each one's difference and its correction. Two such point charges attract by 0.432 eV among their images and by 0.418 eV alone, so +0.014 eV is added to the pair's cell. Their binding energy is 1.161 − (0.678) = 0.48 ± 0.07 eV, where a positive value means that they attract. The error bar covers the k-points, the corrections and the three relaxations, and leaves out strain between images and the functional. An exchange adds and removes nothing, so the pair costs 0.68 eV under any conditions.

## The Mn-on-Sb antisite with the Sb-on-Mn antisite

The two sites are 3.04 Å apart in the perfect crystal. VASP printed this energy after each step of the relaxation, in eV, and then these last iterations.

```
   1 F= -.14588367E+04 E0= -.14588340E+04  d E =-.535019E-02  mag=    -0.0007
   1 F= -.14596436E+04 E0= -.14596436E+04  d E =-.145964E+04  mag=    -0.0087
   2 F= -.14607495E+04 E0= -.14607495E+04  d E =-.146075E+04  mag=     0.0003
   3 F= -.14607655E+04 E0= -.14607655E+04  d E =-.146077E+04  mag=    -0.0004
   4 F= -.14609426E+04 E0= -.14609426E+04  d E =-.146094E+04  mag=     0.0008
   5 F= -.14609395E+04 E0= -.14609395E+04  d E =-.146094E+04  mag=    -0.0004
   6 F= -.14609751E+04 E0= -.14609751E+04  d E =-.146098E+04  mag=    -0.0001
   7 F= -.14609758E+04 E0= -.14609758E+04  d E =-.146098E+04  mag=    -0.0012
   8 F= -.14609807E+04 E0= -.14609807E+04  d E =-.146098E+04  mag=     0.0006
   9 F= -.14609824E+04 E0= -.14609824E+04  d E =-.146098E+04  mag=     0.0008
  10 F= -.14609854E+04 E0= -.14609854E+04  d E =-.146099E+04  mag=     0.0002
  11 F= -.14609887E+04 E0= -.14609887E+04  d E =-.146099E+04  mag=    -0.0003
  12 F= -.14609950E+04 E0= -.14609950E+04  d E =-.146100E+04  mag=     0.0005
  13 F= -.14609981E+04 E0= -.14609981E+04  d E =-.146100E+04  mag=     0.0009
  14 F= -.14610009E+04 E0= -.14610009E+04  d E =-.146100E+04  mag=    -0.0001
  15 F= -.14610016E+04 E0= -.14610016E+04  d E =-.146100E+04  mag=     0.0005
  16 F= -.14610010E+04 E0= -.14610010E+04  d E =-.146100E+04  mag=     0.0001
  17 F= -.14610014E+04 E0= -.14610014E+04  d E =-.146100E+04  mag=     0.0001
  18 F= -.14610031E+04 E0= -.14610031E+04  d E =-.146100E+04  mag=     0.0001
  19 F= -.14610024E+04 E0= -.14610024E+04  d E =-.146100E+04  mag=    -0.0002
  20 F= -.14610038E+04 E0= -.14610038E+04  d E =-.146100E+04  mag=     0.0001
   1 F= -.14610017E+04 E0= -.14610017E+04  d E =-.344092E-26  mag=     0.0000

       N       E                     dE             d eps       ncg     rms          rms(c)
...
DAV:   7    -0.146100472959E+04    0.64123E-02   -0.16759E-02  2272   0.429E-01    0.249E-01
DAV:   8    -0.146100326140E+04    0.14682E-02   -0.84739E-03  1976   0.265E-01    0.200E-01
DAV:   9    -0.146100300696E+04    0.25445E-03   -0.52023E-03  2120   0.153E-01    0.196E-01
DAV:  10    -0.146100268690E+04    0.32006E-03   -0.66536E-04  1160   0.793E-02    0.151E-01
DAV:  11    -0.146100175504E+04    0.93186E-03   -0.31667E-03  2192   0.267E-01    0.930E-02
DAV:  12    -0.146100172188E+04    0.33159E-04   -0.21442E-03  1584   0.997E-02
   1 F= -.14610017E+04 E0= -.14610017E+04  d E =-.344092E-26  mag=     0.0000

  free  energy   TOTEN  =     -1461.00172188 eV
  energy  without entropy=    -1461.00172188  energy(sigma->0) =    -1461.00172188
```

With the other k-point the same atoms gave this.

```
   1 F= -.14609913E+04 E0= -.14609913E+04  d E =-.382253E-16  mag=    -0.0001
```

Among the native defects, the two relaxed states gave these values.

| State | E_defect − E_perfect (eV) | Far atoms' constant (V) | E_corr (eV) | E_f against the pure elements, at E_F = 0 (eV) |
|---|---|---|---|---|
| Mn-on-Sb antisite at 0 | 11.555 | 0.000 | 0.000 | −0.87 |
| Sb-on-Mn antisite at 0 | −9.632 | 0.000 | 0.000 | 2.80 |

The pair's cell lies −1461.0017 − (−1461.9369) = 0.935 eV from the perfect one, and its largest force ended at 0.147 eV/Å. The relaxation and the second sampling of k took 101 min of wall time on 16 CPU cores. Far apart the two are cheapest at charges 0 and 0, where they cost (11.555) + (0.000) + (−9.632) + (0.000) = 1.923 eV, counting each one's difference and its correction. Their binding energy is 1.923 − (0.935) = 0.99 ± 0.03 eV, where a positive value means that they attract. The error bar covers the k-points, the corrections and the three relaxations, and leaves out strain between images and the functional. An exchange adds and removes nothing, so the pair costs 0.94 eV under any conditions.

At the undoped crystal's Fermi level at 600 K a lone defect can take another charge. In their lowest charges there, the two cost 1.84 eV when fixed by the rival phases, so against those the neutral pair is bound by 0.90 eV. A charged pair wasn't tried, and could bind more.

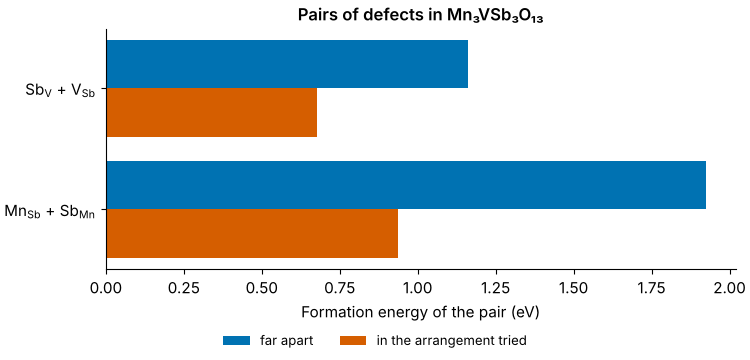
Each neutral pair's formation energy with its two defects far apart, and with the second on the nearest site of its kind to the first one's chosen site, which needn't be the closest pair in the crystal. The difference is their binding energy. A subscript is the site.

One arrangement of each pair was tried: the first defect on its chosen site, and the second on the nearest to that, which needn't be its own best. Another may bind more strongly.
